# The orderings of TaTlRuO5 on framework F3

The nominal charges in TaTlRuO5 are Ta +5, Tl +1, Ru +4 and O -2. This lists ways in which its elements can be arranged on one framework, each relaxed, atoms and cell together. These energies come from a learned interatomic potential, not from DFT, and are for static structures at zero pressure.

Framework F3 was taken from state S43. In its cell of 64 atoms, Ru and Ta share sites, which gives 12870 arrangements. With the shared sites taken as alike it has space group P-1, and 4 symmetry operations map the cell on itself. 744 distinct ones were relaxed. A lattice cluster expansion proposed most of them, by importance sampling, but every energy is the potential's own. In 40 the atoms left the framework as they relaxed.

The mean cell, in Å and degrees: a 7.564, b 9.646, c 13.747, α 79.6, β 102.7, γ 93.0
Its other atoms, in fractional coordinates:
Tl 0.717 0.573 0.502
Tl 0.733 0.558 0.021
Tl 0.266 0.440 0.977
Tl 0.291 0.437 0.496
Tl 0.204 0.077 0.503
Tl 0.237 0.059 0.023
Tl 0.768 0.940 0.978
Tl 0.796 0.926 0.501
O 0.690 0.388 0.887
O 0.012 0.394 0.806
O 0.651 0.607 0.250
O 0.687 0.389 0.690
O 0.004 0.403 0.608
O 0.946 0.633 0.887
O 0.263 0.645 0.806
O 0.898 0.856 0.254
O 0.937 0.642 0.690
O 0.259 0.648 0.609
O 0.348 0.392 0.749
O 0.309 0.613 0.112
O 0.104 0.144 0.746
O 0.052 0.368 0.113
O 0.993 0.597 0.391
O 0.313 0.610 0.310
O 0.987 0.606 0.194
O 0.738 0.351 0.391
O 0.062 0.359 0.309
O 0.736 0.353 0.194
O 0.190 0.890 0.888
O 0.513 0.894 0.806
O 0.151 0.107 0.252
O 0.189 0.890 0.691
O 0.505 0.901 0.607
O 0.449 0.133 0.889
O 0.764 0.145 0.805
O 0.397 0.357 0.252
O 0.438 0.143 0.689
O 0.760 0.148 0.610
O 0.848 0.892 0.748
O 0.809 0.110 0.113
O 0.602 0.643 0.747
O 0.553 0.868 0.110
O 0.493 0.098 0.393
O 0.811 0.109 0.311
O 0.488 0.104 0.195
O 0.239 0.851 0.392
O 0.562 0.856 0.311
O 0.237 0.856 0.194
The shared sites:
1 0.150 0.514 0.704
2 0.798 0.522 0.790
3 0.904 0.260 0.704
4 0.050 0.775 0.794
5 0.950 0.224 0.207
6 0.099 0.739 0.295
7 0.202 0.480 0.209
8 0.848 0.486 0.296
9 0.649 0.014 0.704
10 0.300 0.024 0.791
11 0.404 0.761 0.704
12 0.550 0.274 0.793
13 0.450 0.726 0.206
14 0.594 0.238 0.296
15 0.704 0.974 0.210
16 0.347 0.983 0.298

Each line gives the elements on the shared sites in that order, the space group before relaxing if it isn't P1, the number of arrangements that symmetry makes the same as this one, the relaxed volume in Å³/atom, and the energy in meV per atom above the lowest state of TaTlRuO5 that the search found. These are the 100 lowest of the 744, in no order.

Ta Ta Ru Ru Ta Ru Ru Ta Ru Ru Ta Ta Ta Ru Ru Ta, ×4, 14.92, +13.6
Ru Ru Ru Ta Ta Ru Ru Ta Ta Ru Ta Ta Ta Ru Ru Ta, ×4, 14.68, +20.4
Ta Ru Ta Ta Ru Ta Ru Ta Ru Ru Ru Ta Ta Ru Ta Ru, ×4, 14.56, +16.4
Ta Ru Ta Ru Ru Ta Ru Ta Ta Ta Ru Ta Ru Ru Ta Ru, ×4, 14.51, +23.4
Ru Ru Ta Ru Ru Ta Ru Ru Ta Ta Ru Ta Ta Ta Ta Ru, ×4, 14.64, +23.4
Ta Ru Ta Ta Ru Ta Ru Ru Ru Ta Ru Ta Ru Ta Ta Ru, ×4, 14.68, +23.7
Ru Ru Ru Ta Ru Ta Ru Ta Ta Ru Ta Ru Ta Ta Ta Ru, ×4, 14.80, +24.1
Ru Ta Ta Ru Ru Ta Ru Ru Ru Ta Ta Ta Ru Ta Ta Ru, ×4, 14.74, +24.1
Ta Ru Ta Ru Ru Ta Ru Ta Ru Ru Ta Ta Ta Ru Ta Ru, ×4, 14.47, +22.8
Ta Ru Ta Ru Ru Ta Ru Ta Ru Ta Ru Ta Ta Ru Ru Ta, ×4, 14.64, +22.6
Ta Ta Ta Ta Ru Ta Ta Ru Ru Ru Ru Ru Ta Ru Ru Ta, ×4, 15.10, +24.4
Ta Ru Ru Ta Ta Ru Ru Ta Ta Ru Ru Ta Ta Ta Ru Ru, ×4, 14.72, +22.0
Ru Ru Ta Ru Ta Ta Ta Ta Ru Ru Ru Ta Ta Ta Ru Ru, ×4, 14.52, +24.4
Ru Ru Ta Ru Ru Ta Ru Ta Ta Ta Ru Ta Ta Ru Ta Ru, ×4, 14.60, +17.0
Ru Ru Ru Ta Ta Ta Ta Ru Ta Ru Ru Ta Ru Ta Ta Ru, ×4, 14.71, +23.2
Ta Ru Ta Ru Ta Ru Ru Ta Ru Ru Ta Ta Ta Ru Ru Ta, ×4, 14.72, +23.0
Ru Ru Ta Ru Ru Ta Ru Ta Ru Ta Ta Ru Ta Ta Ta Ru, ×4, 14.69, +23.8
Ru Ta Ta Ru Ru Ta Ru Ta Ru Ta Ta Ru Ru Ta Ta Ru, ×4, 15.00, +23.9, left the framework
Ru Ta Ta Ru Ta Ru Ta Ru Ru Ta Ta Ru Ta Ta Ru Ru, ×4, 14.69, +22.9
Ru Ta Ta Ta Ta Ru Ta Ru Ta Ru Ta Ru Ru Ta Ru Ru, ×4, 14.60, +24.5
Ru Ru Ta Ru Ta Ru Ru Ta Ta Ta Ru Ta Ta Ru Ru Ta, ×4, 14.78, +24.2
Ru Ru Ta Ru Ta Ru Ru Ta Ru Ta Ta Ta Ta Ru Ru Ta, ×4, 14.69, +18.9
Ta Ru Ta Ru Ru Ta Ta Ta Ru Ru Ru Ta Ta Ta Ru Ru, ×4, 14.68, +22.4
Ta Ru Ta Ru Ta Ta Ru Ta Ru Ru Ru Ta Ta Ru Ru Ta, ×4, 14.75, +24.0
Ta Ru Ru Ta Ru Ta Ru Ru Ta Ru Ta Ta Ru Ta Ta Ru, ×4, 14.70, +22.7
Ru Ta Ru Ta Ta Ta Ru Ta Ta Ru Ta Ru Ta Ru Ru Ru, ×4, 14.72, +21.2
Ta Ru Ta Ru Ru Ta Ta Ta Ru Ru Ru Ta Ta Ru Ta Ru, ×4, 14.68, +22.4
Ta Ru Ta Ru Ta Ru Ru Ta Ru Ta Ru Ta Ta Ta Ru Ru, ×4, 14.70, +23.6
Ta Ru Ru Ta Ta Ru Ru Ta Ta Ru Ta Ru Ru Ta Ta Ru, ×4, 14.66, +24.6
Ta Ru Ta Ta Ta Ta Ru Ru Ru Ru Ru Ta Ru Ru Ta Ta, ×4, 14.74, +20.7
Ru Ru Ta Ru Ta Ta Ru Ta Ru Ta Ru Ta Ta Ru Ta Ru, ×4, 14.67, +24.4
Ru Ru Ta Ru Ru Ta Ru Ta Ru Ta Ta Ru Ta Ru Ta Ta, ×4, 14.64, +22.4
Ta Ru Ta Ru Ru Ta Ta Ru Ta Ru Ru Ta Ru Ta Ta Ru, ×4, 14.91, +20.4, left the framework
Ru Ta Ta Ta Ru Ta Ru Ru Ru Ta Ta Ru Ta Ru Ta Ru, ×4, 14.79, +24.3
Ru Ta Ru Ta Ru Ta Ta Ru Ta Ru Ta Ru Ta Ta Ru Ru, ×4, 14.69, +23.6
Ta Ru Ru Ta Ru Ta Ru Ta Ta Ru Ru Ta Ta Ru Ta Ru, ×4, 14.70, +15.4
Ru Ta Ta Ta Ru Ta Ru Ta Ru Ta Ta Ru Ta Ru Ru Ru, ×4, 14.77, +23.9
Ru Ta Ta Ru Ru Ru Ru Ta Ru Ta Ta Ru Ta Ta Ta Ru, ×4, 15.06, +23.6, left the framework
Ru Ta Ta Ru Ta Ru Ru Ta Ru Ta Ru Ru Ta Ta Ru Ta, ×4, 14.93, +24.2, left the framework
Ta Ru Ru Ta Ta Ru Ru Ta Ta Ru Ru Ta Ta Ru Ru Ta, P-1, ×1, 14.77, +14.9
Ta Ta Ru Ta Ru Ta Ta Ru Ru Ru Ru Ta Ru Ta Ta Ru, ×4, 14.97, +22.5
Ru Ru Ta Ta Ru Ta Ru Ta Ta Ru Ru Ta Ta Ru Ta Ru, ×4, 14.76, +23.2
Ta Ru Ta Ta Ru Ta Ru Ru Ta Ru Ru Ta Ru Ta Ta Ru, ×4, 14.70, +23.1
Ru Ta Ta Ta Ta Ru Ru Ta Ta Ru Ta Ru Ta Ru Ru Ru, ×4, 14.75, +23.1
Ru Ta Ta Ru Ru Ta Ta Ta Ru Ta Ta Ru Ta Ru Ru Ru, ×4, 14.90, +22.2, left the framework
Ta Ru Ru Ta Ta Ta Ru Ta Ru Ru Ru Ta Ta Ru Ru Ta, ×4, 14.72, +24.1
Ta Ta Ru Ta Ru Ru Ta Ru Ta Ru Ru Ta Ru Ta Ta Ru, ×4, 15.19, +24.2, left the framework
Ru Ru Ru Ta Ru Ta Ta Ru Ta Ru Ta Ta Ru Ta Ta Ru, ×4, 14.70, +18.9
Ru Ta Ru Ta Ta Ta Ta Ru Ta Ru Ta Ru Ru Ta Ru Ru, ×4, 14.56, +16.4
Ta Ta Ru Ru Ta Ta Ru Ru Ru Ru Ta Ta Ru Ru Ta Ta, P-1, ×2, 14.99, +22.3
Ru Ru Ta Ta Ta Ru Ta Ru Ru Ta Ru Ta Ru Ta Ru Ta, ×4, 14.80, +24.8
Ta Ru Ru Ta Ru Ta Ta Ru Ru Ta Ru Ta Ru Ta Ta Ru, ×4, 14.69, +18.9
Ta Ru Ta Ru Ru Ta Ru Ta Ru Ta Ru Ta Ta Ru Ta Ru, P-1, ×2, 14.45, +5.6
Ru Ta Ta Ru Ta Ta Ru Ru Ru Ta Ta Ru Ta Ru Ru Ta, ×4, 14.93, +18.9, left the framework
Ru Ta Ta Ru Ta Ru Ru Ru Ru Ta Ta Ta Ta Ru Ru Ta, ×4, 14.75, +22.5
Ru Ta Ru Ta Ta Ta Ru Ru Ta Ru Ta Ru Ru Ta Ta Ru, ×4, 14.75, +23.2
Ta Ru Ta Ta Ta Ru Ru Ru Ru Ta Ru Ta Ta Ru Ru Ta, ×4, 14.78, +24.0
Ta Ru Ta Ta Ta Ta Ru Ta Ru Ru Ru Ta Ta Ru Ru Ru, P-1, ×2, 14.59, +24.9
Ta Ru Ru Ta Ru Ta Ru Ta Ta Ru Ta Ta Ta Ru Ru Ru, ×4, 14.75, +24.6
Ta Ru Ta Ru Ru Ta Ta Ru Ru Ta Ru Ta Ta Ru Ta Ru, ×4, 14.65, +22.7
Ru Ta Ta Ru Ta Ru Ta Ru Ru Ta Ta Ru Ru Ta Ta Ru, ×4, 14.72, +21.4
Ta Ru Ta Ru Ru Ta Ta Ta Ru Ta Ru Ta Ta Ru Ru Ru, ×4, 14.59, +17.0
Ru Ta Ru Ru Ru Ru Ru Ta Ru Ta Ta Ta Ta Ta Ru Ta, ×4, 14.96, +23.9, left the framework
Ta Ru Ru Ru Ru Ta Ru Ta Ru Ta Ru Ta Ta Ru Ta Ta, ×4, 14.49, +23.1
Ru Ta Ta Ru Ru Ta Ru Ta Ru Ta Ta Ru Ta Ru Ta Ru, ×4, 14.70, +15.4
Ta Ru Ta Ta Ru Ta Ru Ta Ru Ta Ru Ru Ta Ru Ta Ru, ×4, 14.55, +22.9
Ta Ru Ta Ru Ta Ru Ru Ta Ru Ta Ru Ta Ru Ta Ta Ru, ×4, 14.64, +23.5
Ru Ru Ta Ta Ta Ru Ru Ta Ta Ta Ru Ru Ta Ru Ta Ru, ×4, 14.86, +23.9
Ru Ta Ta Ta Ru Ta Ta Ru Ru Ru Ta Ru Ru Ta Ta Ru, ×4, 14.69, +20.4
Ta Ru Ta Ru Ru Ta Ru Ru Ta Ta Ru Ta Ta Ru Ta Ru, ×4, 14.67, +22.1
Ru Ta Ta Ru Ta Ru Ru Ta Ru Ta Ta Ru Ta Ru Ru Ta, ×2, 14.77, +11.8
Ru Ta Ta Ru Ta Ta Ru Ru Ru Ta Ta Ru Ru Ta Ta Ru, ×4, 14.73, +22.0
Ta Ru Ta Ru Ru Ta Ru Ta Ru Ru Ru Ta Ta Ru Ta Ta, ×4, 14.67, +23.4
Ta Ru Ta Ru Ru Ta Ru Ta Ru Ta Ru Ta Ru Ru Ta Ta, ×4, 14.53, +21.0
Ru Ta Ta Ru Ru Ta Ru Ru Ru Ta Ta Ta Ta Ru Ta Ru, ×4, 14.76, +23.8
Ta Ru Ta Ta Ru Ta Ru Ta Ru Ta Ru Ta Ta Ru Ru Ru, ×4, 14.62, +19.0
Ta Ru Ta Ru Ta Ta Ta Ru Ru Ta Ru Ta Ru Ta Ru Ru, ×4, 14.72, +21.2
Ru Ru Ta Ta Ru Ta Ta Ru Ta Ta Ru Ru Ru Ta Ta Ru, ×4, 15.01, +14.5, left the framework
Ru Ta Ta Ru Ta Ru Ru Ta Ta Ru Ta Ru Ta Ru Ru Ta, ×4, 14.87, +17.6
Ta Ru Ta Ta Ta Ta Ta Ru Ru Ru Ru Ta Ru Ta Ru Ru, ×4, 14.64, +24.3
Ru Ta Ta Ru Ta Ta Ru Ru Ru Ta Ta Ru Ru Ta Ru Ta, ×4, 14.92, +20.3, left the framework
Ru Ta Ta Ru Ru Ru Ta Ru Ru Ta Ta Ru Ta Ta Ru Ta, ×4, 14.90, +23.0
Ru Ru Ta Ta Ta Ru Ru Ta Ru Ta Ta Ru Ta Ru Ru Ta, ×4, 14.76, +21.2
Ru Ta Ta Ta Ru Ru Ta Ta Ru Ru Ta Ru Ta Ta Ru Ru, ×4, 14.69, +20.2
Ru Ta Ta Ru Ru Ta Ta Ta Ru Ta Ta Ru Ru Ta Ru Ru, ×4, 14.94, +21.7, left the framework
Ru Ta Ru Ta Ru Ta Ru Ta Ta Ru Ta Ru Ta Ru Ru Ta, ×4, 14.74, +23.0
Ta Ru Ru Ta Ta Ru Ru Ta Ta Ru Ru Ta Ru Ta Ru Ta, ×4, 14.71, +21.4
Ta Ru Ta Ru Ru Ta Ru Ta Ru Ru Ru Ta Ta Ta Ta Ru, ×4, 14.65, +24.8
Ru Ta Ta Ru Ru Ta Ta Ru Ru Ta Ta Ru Ru Ta Ta Ru, P-1, ×1, 14.79, +14.9
Ru Ru Ta Ta Ta Ru Ru Ru Ta Ta Ru Ru Ta Ta Ru Ta, ×4, 14.69, +20.2
Ru Ru Ta Ru Ta Ru Ru Ta Ta Ta Ta Ru Ta Ru Ru Ta, ×4, 14.77, +24.4
Ta Ru Ru Ta Ta Ru Ru Ta Ta Ru Ta Ta Ta Ru Ru Ru, ×4, 14.71, +24.5
Ta Ta Ru Ta Ru Ru Ta Ta Ru Ru Ta Ru Ta Ta Ru Ru, ×4, 14.66, +20.7
Ru Ta Ta Ru Ta Ru Ru Ta Ta Ru Ru Ta Ru Ta Ta Ru, P-1, ×2, 14.66, +21.7
Ta Ru Ta Ta Ta Ru Ru Ta Ru Ta Ru Ta Ta Ru Ru Ru, ×4, 14.68, +23.8
Ru Ru Ta Ru Ta Ru Ru Ta Ru Ta Ru Ta Ta Ta Ru Ta, ×4, 14.78, +24.0
Ru Ta Ru Ta Ta Ta Ru Ru Ta Ru Ta Ru Ru Ru Ta Ta, ×4, 14.83, +21.3
Ru Ru Ta Ru Ta Ta Ta Ru Ru Ta Ta Ru Ru Ta Ta Ru, ×4, 14.71, +24.5
Ru Ru Ta Ta Ru Ta Ru Ta Ta Ta Ru Ru Ta Ru Ta Ru, ×4, 14.82, +21.3
Ru Ta Ta Ru Ta Ru Ta Ta Ru Ta Ta Ru Ru Ru Ru Ta, ×4, 15.28, +23.3

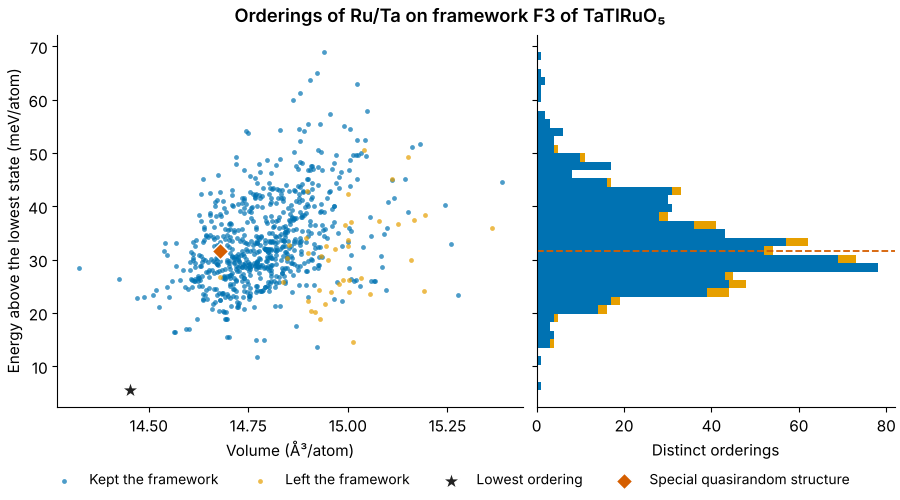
A sample of 744 orderings of Ru/Ta in the 64-atom cell of framework F3, weighted towards low energies, lies from +5.6 to +69.0 meV/atom once relaxed. The special quasirandom structure lies at +31.7. In 40 the atoms left the framework.
